# Absorption with the atoms in motion: CsRbAgBrF2, polymorph F1

The nominal charges in CsRbAgBrF2 are Cs +1, Rb +1, Ag +1, Br -1 and F -1.

## Absorption with the atoms in motion, of CsRbAgBrF2 in polymorph F1

Structure: S1 (Pmmn), 12 atoms, which stands for 97% of the polymorph's weight at 300 K; these results are for that ordering alone

Displacing a supercell's atoms lets light drive transitions that the static crystal forbids, by momentum or by symmetry, and it shifts and smears the allowed ones. So the independent-particle spectrum of the main supercell of 48 atoms, from the calculation of the gap against temperature, is compared at rest and as displaced for 300 K. Each is VASP's, in r²SCAN+rVV10 at the held density, on a 3×3×2 mesh of 9 distinct wave vectors, with Gaussians of 0.1 eV. It is used up to 7.11 eV, within which the empty bands cover every transition. The density comes from one wave vector and the mesh need not have the crystal's symmetry, so directions that should be alike can differ a little.

### At rest

The least gap on the mesh is 3.1108 eV. VASP printed these diagonal components:

```
  frequency dependent IMAGINARY DIELECTRIC FUNCTION (independent particle, no local field effects) density-density
     E(ev)      X         Y         Z
    2.500000    0.000000    0.000000    0.000000
    2.600000    0.000000    0.000000    0.000000
    2.700000    0.000000    0.000000    0.000000
    2.800000    0.000056    0.000000    0.000000
    2.900000    0.010203    0.000000    0.000000
    3.000000    0.252820    0.000000    0.000000
    3.100000    0.850682    0.000000    0.000000
    3.200000    0.388885    0.000007    0.000001
    3.300000    0.047617    0.000890    0.000138
    3.400000    0.382461    0.014736    0.004026
    3.500000    0.906764    0.046272    0.021779
    3.600000    0.939255    0.176557    0.056419
    3.700000    1.686854    0.292826    0.085625
    3.800000    1.181249    0.133115    0.193609
    3.900000    0.218716    0.139990    0.223183
    4.000000    0.095558    0.274524    0.295553
    4.100000    0.090132    0.364676    0.384938
    4.200000    0.839032    0.292340    0.365067
    4.300000    2.865925    0.132927    0.510298
    4.400000    2.483782    0.238688    0.415651
    4.500000    1.385814    0.217108    0.294096
    4.600000    0.682916    0.290066    0.404264
    4.700000    0.428537    0.403912    0.577549
    4.800000    0.587854    0.407474    0.785745
    4.900000    0.517965    0.317059    0.660468
    5.000000    0.299021    0.325526    0.387156
    5.100000    0.316322    0.386129    0.474758
    5.200000    0.483972    0.250884    0.583684
    5.300000    0.505398    0.258337    0.537423
    5.400000    1.000996    0.362823    0.449400
    5.500000    0.948105    0.353442    0.408153
    5.600000    0.892020    0.403064    0.603033
    5.700000    0.893979    0.511085    0.638598
    5.800000    1.150438    0.555705    0.699658
    5.900000    0.892109    0.467518    0.982885
    6.000000    0.723173    0.400122    1.186323
    6.100000    0.993232    0.629299    1.868946
    6.200000    1.184799    0.864378    2.189709
    6.300000    1.944877    1.668422    2.464621
    6.400000    1.888953    1.758898    2.395497
    6.500000    1.386366    1.589077    2.123947
    6.600000    1.951544    2.423248    2.371776
    6.700000    2.353527    2.793629    2.550916
    6.800000    1.973972    2.474232    2.969736
    6.900000    1.680103    1.536353    2.359145
    7.000000    1.977271    1.394613    2.164959
    7.100000    2.519778    1.971118    2.531566
```

### At 300 K, pattern 1, forward

The least gap on the mesh is 3.0524 eV. VASP printed these diagonal components:

```
  frequency dependent IMAGINARY DIELECTRIC FUNCTION (independent particle, no local field effects) density-density
     E(ev)      X         Y         Z
    2.500000    0.000000    0.000000    0.000000
    2.600000    0.000000    0.000000    0.000000
    2.700000    0.000003    0.000000    0.000000
    2.800000    0.001428    0.000002    0.000001
    2.900000    0.081138    0.000118    0.000083
    3.000000    0.626053    0.000913    0.000642
    3.100000    0.656078    0.000999    0.000676
    3.200000    0.105108    0.003068    0.000298
    3.300000    0.240900    0.042825    0.003784
    3.400000    0.783942    0.103374    0.020040
    3.500000    0.863185    0.093936    0.063997
    3.600000    1.453087    0.137856    0.089333
    3.700000    1.051016    0.205899    0.103490
    3.800000    0.329570    0.243930    0.171191
    3.900000    0.286211    0.207090    0.246084
    4.000000    0.514583    0.235393    0.264255
    4.100000    1.042784    0.284001    0.318660
    4.200000    1.728046    0.342533    0.348704
    4.300000    1.876569    0.340835    0.418996
    4.400000    1.377088    0.290117    0.468861
    4.500000    0.992699    0.314325    0.511287
    4.600000    0.936699    0.327125    0.553359
    4.700000    0.778240    0.331468    0.589084
    4.800000    0.615262    0.350344    0.583841
    4.900000    0.532821    0.344838    0.606860
    5.000000    0.451653    0.364167    0.619555
    5.100000    0.520048    0.378902    0.556585
    5.200000    0.561146    0.335191    0.562261
    5.300000    0.915766    0.401871    0.659200
    5.400000    1.064867    0.425906    0.709868
    5.500000    0.927210    0.399779    0.688061
    5.600000    0.819492    0.453424    0.685802
    5.700000    0.974084    0.508225    0.710441
    5.800000    1.091511    0.537317    0.815550
    5.900000    1.117866    0.534924    0.987782
    6.000000    1.157424    0.617809    1.222764
    6.100000    1.270177    0.804422    1.402117
    6.200000    1.480404    1.077188    1.660076
    6.300000    1.742251    1.497372    1.927000
    6.400000    1.906389    1.902070    2.090941
    6.500000    1.987971    2.017907    2.298562
    6.600000    2.134895    2.113730    2.543715
    6.700000    2.117492    2.238194    2.619734
    6.800000    2.040873    2.202005    2.692579
    6.900000    2.240527    2.027104    2.689967
    7.000000    2.426265    1.873614    2.607390
    7.100000    2.522719    1.818151    2.549633
```

### At 300 K, pattern 1, reversed

The least gap on the mesh is 3.1250 eV. VASP printed these diagonal components:

```
  frequency dependent IMAGINARY DIELECTRIC FUNCTION (independent particle, no local field effects) density-density
     E(ev)      X         Y         Z
    2.500000    0.000000    0.000000    0.000000
    2.600000    0.000000    0.000000    0.000000
    2.700000    0.000000    0.000000    0.000000
    2.800000    0.000020    0.000000    0.000000
    2.900000    0.004822    0.000002    0.000001
    3.000000    0.158774    0.000081    0.000030
    3.100000    0.709852    0.000361    0.000133
    3.200000    0.431637    0.000245    0.000099
    3.300000    0.073343    0.002194    0.000467
    3.400000    0.421067    0.037763    0.004946
    3.500000    0.843974    0.149337    0.025130
    3.600000    0.976969    0.189341    0.071872
    3.700000    1.263278    0.166463    0.099907
    3.800000    0.845384    0.174881    0.135124
    3.900000    0.325970    0.229574    0.222086
    4.000000    0.220534    0.297089    0.245577
    4.100000    0.433710    0.312749    0.249062
    4.200000    1.309172    0.266054    0.371538
    4.300000    2.426086    0.300234    0.455165
    4.400000    1.907264    0.319862    0.486632
    4.500000    1.090619    0.328758    0.515059
    4.600000    0.650921    0.343384    0.565345
    4.700000    0.762611    0.379345    0.629820
    4.800000    0.719555    0.397857    0.621083
    4.900000    0.590491    0.401146    0.604441
    5.000000    0.603342    0.393408    0.576399
    5.100000    0.589789    0.384544    0.650008
    5.200000    0.564777    0.401163    0.689862
    5.300000    0.601948    0.398591    0.638290
    5.400000    0.919673    0.443275    0.669622
    5.500000    1.142774    0.454544    0.687247
    5.600000    1.164345    0.392509    0.694264
    5.700000    1.173904    0.422425    0.797535
    5.800000    1.177444    0.485005    0.991352
    5.900000    1.204393    0.535063    1.201988
    6.000000    1.181081    0.680057    1.451245
    6.100000    1.309830    1.011493    1.750975
    6.200000    1.405800    1.362161    2.043062
    6.300000    1.520798    1.573049    2.154195
    6.400000    1.757581    1.714219    2.179628
    6.500000    1.860255    1.763998    2.300093
    6.600000    1.845230    2.017694    2.387332
    6.700000    1.942138    2.247372    2.458882
    6.800000    2.289592    2.169977    2.523580
    6.900000    2.536630    1.989879    2.606550
    7.000000    2.635391    1.868010    2.548045
    7.100000    2.758687    1.876902    2.600342
```

### At 300 K, pattern 2, forward

The least gap on the mesh is 3.0475 eV. VASP printed these diagonal components:

```
  frequency dependent IMAGINARY DIELECTRIC FUNCTION (independent particle, no local field effects) density-density
     E(ev)      X         Y         Z
    2.500000    0.000000    0.000000    0.000000
    2.600000    0.000000    0.000000    0.000000
    2.700000    0.000004    0.000000    0.000000
    2.800000    0.001690    0.000000    0.000000
    2.900000    0.087129    0.000005    0.000007
    3.000000    0.609855    0.000032    0.000049
    3.100000    0.579743    0.000039    0.000049
    3.200000    0.090196    0.001037    0.000201
    3.300000    0.289484    0.022442    0.003703
    3.400000    0.777341    0.110434    0.017995
    3.500000    0.712714    0.212773    0.049360
    3.600000    1.043759    0.227734    0.076792
    3.700000    1.105414    0.217030    0.082547
    3.800000    0.515276    0.235991    0.173307
    3.900000    0.153686    0.318705    0.285483
    4.000000    0.180074    0.370581    0.229151
    4.100000    0.547835    0.357168    0.312566
    4.200000    1.369683    0.362832    0.412931
    4.300000    1.846359    0.374198    0.452881
    4.400000    1.435361    0.434886    0.577920
    4.500000    0.938567    0.397209    0.596796
    4.600000    0.768308    0.314462    0.568908
    4.700000    0.773211    0.320570    0.653683
    4.800000    0.702385    0.402557    0.686122
    4.900000    0.600060    0.414869    0.705360
    5.000000    0.548509    0.356015    0.674720
    5.100000    0.585727    0.353889    0.670368
    5.200000    0.663431    0.389173    0.664954
    5.300000    0.953291    0.398354    0.625584
    5.400000    1.078975    0.413200    0.595140
    5.500000    1.057785    0.412241    0.607490
    5.600000    0.912797    0.436247    0.659648
    5.700000    0.990452    0.469700    0.713322
    5.800000    1.212753    0.465874    0.842662
    5.900000    1.320594    0.534107    1.086328
    6.000000    1.310212    0.737919    1.442079
    6.100000    1.287057    0.982249    1.693095
    6.200000    1.391590    1.195003    1.761219
    6.300000    1.628451    1.561604    1.861778
    6.400000    1.804746    1.813827    2.145856
    6.500000    1.993608    1.894358    2.406743
    6.600000    2.043290    1.940812    2.563232
    6.700000    2.157811    1.945198    2.549952
    6.800000    2.201580    1.996161    2.661364
    6.900000    2.414962    2.000196    2.832814
    7.000000    2.475594    1.929074    2.836847
    7.100000    2.670032    1.887156    2.786601
```

### At 300 K, pattern 2, reversed

The least gap on the mesh is 3.0714 eV. VASP printed these diagonal components:

```
  frequency dependent IMAGINARY DIELECTRIC FUNCTION (independent particle, no local field effects) density-density
     E(ev)      X         Y         Z
    2.500000    0.000000    0.000000    0.000000
    2.600000    0.000000    0.000000    0.000000
    2.700000    0.000001    0.000000    0.000000
    2.800000    0.000547    0.000000    0.000000
    2.900000    0.045402    0.000001    0.000002
    3.000000    0.512108    0.000009    0.000024
    3.100000    0.784406    0.000020    0.000055
    3.200000    0.166606    0.000229    0.000439
    3.300000    0.109873    0.005244    0.002313
    3.400000    0.684951    0.051842    0.012317
    3.500000    0.981290    0.139089    0.044407
    3.600000    1.503235    0.122311    0.081970
    3.700000    1.511438    0.149377    0.116406
    3.800000    0.455501    0.228754    0.176783
    3.900000    0.159298    0.215625    0.229407
    4.000000    0.174175    0.253314    0.316526
    4.100000    0.579043    0.285200    0.363552
    4.200000    1.948602    0.320046    0.459641
    4.300000    2.397725    0.342449    0.395591
    4.400000    1.543594    0.309350    0.344621
    4.500000    1.106297    0.351247    0.429568
    4.600000    0.674438    0.303846    0.556512
    4.700000    0.651340    0.313021    0.637224
    4.800000    0.804200    0.376476    0.616989
    4.900000    0.648919    0.397740    0.599127
    5.000000    0.493110    0.409307    0.535487
    5.100000    0.541912    0.410171    0.502574
    5.200000    0.575283    0.378007    0.571105
    5.300000    0.858582    0.430079    0.570640
    5.400000    1.106432    0.491256    0.566200
    5.500000    1.085666    0.492788    0.621050
    5.600000    1.110806    0.480210    0.668191
    5.700000    1.137885    0.525000    0.832560
    5.800000    1.174590    0.580379    0.977773
    5.900000    1.014669    0.573733    1.133323
    6.000000    1.056260    0.699053    1.425431
    6.100000    1.157410    0.982488    1.688042
    6.200000    1.315112    1.364832    2.002652
    6.300000    1.603935    1.676636    2.114585
    6.400000    1.869237    1.842725    2.064942
    6.500000    1.830113    1.968042    2.095077
    6.600000    1.779496    1.952753    2.301508
    6.700000    1.897112    1.978192    2.399529
    6.800000    2.071070    2.030061    2.309492
    6.900000    2.093890    1.885103    2.221430
    7.000000    2.113060    1.873379    2.363120
    7.100000    2.401731    1.819799    2.393521
```

### The onset and the weight

VASP's data file has the same curves more finely. Averaged over the three directions, over steps of 0.02 eV, and over each pair of arrangements, they are:

```
E (eV), at rest, pattern 1, pattern 2
2.78 0.0000 0.0001 0.0001
2.80 0.0000 0.0002 0.0004
2.82 0.0001 0.0007 0.0010
2.84 0.0002 0.0016 0.0025
2.86 0.0006 0.0036 0.0056
2.88 0.0015 0.0076 0.0117
2.90 0.0035 0.0146 0.0225
2.92 0.0078 0.0262 0.0401
2.94 0.0160 0.0436 0.0661
2.96 0.0302 0.0674 0.1009
2.98 0.0526 0.0972 0.1426
3.00 0.0849 0.1311 0.1867
3.02 0.1264 0.1656 0.2263
3.04 0.1740 0.1962 0.2541
3.06 0.2212 0.2186 0.2641
3.08 0.2599 0.2295 0.2542
3.10 0.2822 0.2272 0.2266
3.12 0.2830 0.2122 0.1871
3.14 0.2623 0.1869 0.1432
3.16 0.2246 0.1551 0.1018
3.18 0.1778 0.1215 0.0679
3.20 0.1300 0.0905 0.0438
3.22 0.0880 0.0655 0.0300
3.24 0.0554 0.0490 0.0262
3.26 0.0332 0.0426 0.0321
3.28 0.0207 0.0467 0.0476
3.30 0.0167 0.0612 0.0728
3.32 0.0209 0.0853 0.1072
3.34 0.0338 0.1171 0.1488
3.36 0.0566 0.1540 0.1939
3.38 0.0903 0.1922 0.2377
3.40 0.1342 0.2282 0.2752
3.42 0.1847 0.2593 0.3031
3.44 0.2358 0.2844 0.3214
3.46 0.2797 0.3044 0.3329
3.48 0.3099 0.3219 0.3430
3.50 0.3241 0.3402 0.3571
3.52 0.3257 0.3624 0.3785
3.54 0.3233 0.3900 0.4075
3.56 0.3281 0.4221 0.4415
3.58 0.3496 0.4556 0.4767
3.60 0.3920 0.4859 0.5089
3.62 0.4526 0.5082 0.5351
3.64 0.5232 0.5192 0.5528
3.66 0.5925 0.5174 0.5592
3.68 0.6498 0.5040 0.5520
3.70 0.6868 0.4813 0.5294
3.72 0.6986 0.4520 0.4923
3.74 0.6835 0.4188 0.4444
3.76 0.6426 0.3837 0.3917
3.78 0.5799 0.3490 0.3411
3.80 0.5023 0.3170 0.2983
3.82 0.4187 0.2902 0.2662
3.84 0.3390 0.2704 0.2450
3.86 0.2719 0.2582 0.2331
3.88 0.2233 0.2529 0.2280
3.90 0.1951 0.2531 0.2272
3.92 0.1853 0.2572 0.2290
3.94 0.1887 0.2639 0.2325
3.96 0.1991 0.2726 0.2375
3.98 0.2111 0.2833 0.2445
4.00 0.2218 0.2965 0.2542
4.02 0.2308 0.3132 0.2681
4.04 0.2397 0.3348 0.2882
4.06 0.2506 0.3628 0.3167
4.08 0.2640 0.3980 0.3562
4.10 0.2801 0.4406 0.4084
4.12 0.2988 0.4899 0.4740
4.14 0.3230 0.5447 0.5516
4.16 0.3589 0.6033 0.6377
4.18 0.4154 0.6647 0.7266
4.20 0.5009 0.7277 0.8115
4.22 0.6183 0.7907 0.8850
4.24 0.7615 0.8511 0.9403
4.26 0.9151 0.9045 0.9729
4.28 1.0574 0.9453 0.9812
4.30 1.1666 0.9683 0.9671
4.32 1.2281 0.9698 0.9358
4.34 1.2375 0.9496 0.8944
4.36 1.2013 0.9115 0.8503
4.38 1.1325 0.8619 0.8095
4.40 1.0457 0.8085 0.7747
4.42 0.9530 0.7579 0.7457
4.44 0.8622 0.7142 0.7199
4.46 0.7774 0.6783 0.6943
4.48 0.7006 0.6495 0.6666
4.50 0.6330 0.6257 0.6366
4.52 0.5760 0.6055 0.6061
4.54 0.5306 0.5886 0.5780
4.56 0.4969 0.5754 0.5553
4.58 0.4738 0.5668 0.5397
4.60 0.4595 0.5631 0.5315
4.62 0.4515 0.5638 0.5298
4.64 0.4483 0.5675 0.5331
4.66 0.4498 0.5724 0.5397
4.68 0.4568 0.5764 0.5484
4.70 0.4704 0.5782 0.5582
4.72 0.4911 0.5769 0.5685
4.74 0.5174 0.5725 0.5786
4.76 0.5462 0.5656 0.5874
4.78 0.5731 0.5570 0.5942
4.80 0.5930 0.5480 0.5979
4.82 0.6015 0.5394 0.5979
4.84 0.5958 0.5316 0.5939
4.86 0.5751 0.5248 0.5860
4.88 0.5412 0.5188 0.5747
4.90 0.4983 0.5135 0.5609
4.92 0.4522 0.5088 0.5461
4.94 0.4091 0.5051 0.5315
4.96 0.3740 0.5024 0.5188
4.98 0.3501 0.5012 0.5091
5.00 0.3379 0.5015 0.5031
5.02 0.3364 0.5031 0.5008
5.04 0.3433 0.5057 0.5015
5.06 0.3563 0.5086 0.5040
5.08 0.3733 0.5113 0.5074
5.10 0.3924 0.5132 0.5108
5.12 0.4115 0.5141 0.5141
5.14 0.4281 0.5142 0.5177
5.16 0.4394 0.5142 0.5227
5.18 0.4433 0.5154 0.5300
5.20 0.4391 0.5193 0.5406
5.22 0.4292 0.5274 0.5549
5.24 0.4181 0.5403 0.5728
5.26 0.4120 0.5579 0.5937
5.28 0.4165 0.5792 0.6164
5.30 0.4345 0.6026 0.6393
5.32 0.4655 0.6265 0.6607
5.34 0.5048 0.6495 0.6790
5.36 0.5456 0.6707 0.6932
5.38 0.5805 0.6895 0.7028
5.40 0.6035 0.7053 0.7083
5.42 0.6120 0.7174 0.7108
5.44 0.6074 0.7248 0.7115
5.46 0.5944 0.7268 0.7118
5.48 0.5799 0.7236 0.7122
5.50 0.5705 0.7165 0.7128
5.52 0.5706 0.7079 0.7133
5.54 0.5808 0.7005 0.7132
5.56 0.5980 0.6965 0.7123
5.58 0.6169 0.6970 0.7114
5.60 0.6323 0.7019 0.7115
5.62 0.6418 0.7104 0.7143
5.64 0.6469 0.7216 0.7217
5.66 0.6519 0.7347 0.7349
5.68 0.6624 0.7490 0.7542
5.70 0.6818 0.7645 0.7783
5.72 0.7094 0.7809 0.8045
5.74 0.7408 0.7981 0.8294
5.76 0.7696 0.8155 0.8502
5.78 0.7904 0.8328 0.8654
5.80 0.8014 0.8497 0.8755
5.82 0.8041 0.8661 0.8828
5.84 0.8017 0.8822 0.8907
5.86 0.7970 0.8981 0.9024
5.88 0.7904 0.9139 0.9200
5.90 0.7806 0.9304 0.9441
5.92 0.7670 0.9483 0.9739
5.94 0.7521 0.9686 1.0073
5.96 0.7421 0.9924 1.0422
5.98 0.7458 1.0201 1.0772
6.00 0.7715 1.0520 1.1118
6.02 0.8232 1.0877 1.1465
6.04 0.8983 1.1266 1.1822
6.06 0.9882 1.1683 1.2195
6.08 1.0802 1.2123 1.2584
6.10 1.1627 1.2583 1.2984
6.12 1.2282 1.3061 1.3389
6.14 1.2767 1.3552 1.3794
6.16 1.3155 1.4051 1.4202
6.18 1.3569 1.4552 1.4618
6.20 1.4147 1.5047 1.5052
6.22 1.4991 1.5533 1.5506
6.24 1.6131 1.6005 1.5979
6.26 1.7500 1.6465 1.6463
6.28 1.8938 1.6915 1.6944
6.30 2.0238 1.7357 1.7410
6.32 2.1192 1.7790 1.7849
6.34 2.1657 1.8207 1.8253
6.36 2.1586 1.8596 1.8618
6.38 2.1033 1.8946 1.8944
6.40 2.0134 1.9248 1.9233
6.42 1.9075 1.9507 1.9493
6.44 1.8061 1.9732 1.9727
6.46 1.7286 1.9942 1.9940
6.48 1.6911 2.0155 2.0135
6.50 1.7030 2.0383 2.0312
6.52 1.7647 2.0631 2.0472
6.54 1.8672 2.0897 2.0615
6.56 1.9938 2.1176 2.0744
6.58 2.1260 2.1459 2.0860
6.60 2.2475 2.1736 2.0968
6.62 2.3490 2.1996 2.1073
6.64 2.4282 2.2229 2.1179
6.66 2.4878 2.2425 2.1292
6.68 2.5325 2.2582 2.1415
6.70 2.5653 2.2705 2.1547
6.72 2.5865 2.2804 2.1682
6.74 2.5929 2.2893 2.1813
6.76 2.5793 2.2986 2.1931
6.78 2.5399 2.3088 2.2032
6.80 2.4707 2.3198 2.2116
6.82 2.3718 2.3307 2.2187
6.84 2.2486 2.3400 2.2251
6.86 2.1121 2.3465 2.2311
6.88 1.9774 2.3493 2.2365
6.90 1.8606 2.3482 2.2413
6.92 1.7758 2.3442 2.2455
6.94 1.7324 2.3385 2.2493
6.96 1.7329 2.3328 2.2534
6.98 1.7738 2.3286 2.2586
7.00 1.8470 2.3266 2.2653
7.02 1.9420 2.3273 2.2739
7.04 2.0480 2.3305 2.2845
7.06 2.1553 2.3360 2.2969
7.08 2.2552 2.3440 2.3110
```

Each is summed from zero, a row standing for 0.01 eV on either side, and the table gives the photon energy by which the area reaches each value. Areas are used since the mesh leaves spikes in the curve itself.

| Area under ε₂ from zero (eV) | Reached at rest by (eV) | At 300 K, pattern 1 (eV) | At 300 K, pattern 2 (eV) | Shift (meV) |
| --- | --- | --- | --- | --- |
| 0.01 | 3.050 | 3.023 | 3.001 | −38 ± 11 |
| 0.03 | 3.127 | 3.117 | 3.084 | −26 ± 16 |
| 0.1 | 3.558 | 3.524 | 3.500 | −46 ± 12 |
| 0.3 | 4.060 | 4.069 | 4.047 | −2 ± 11 |
| 1 | 5.301 | 5.205 | 5.176 | −111 ± 14 |
| 3 | 6.822 | 6.773 | 6.766 | −53 ± 3 |

The area in each window, in eV, shows how the motion changes the absorption there.

| Window (eV) | At rest | At 300 K |
| --- | --- | --- |
| 2.5 to 3.0 | 0.0031 | 0.0082 ± 0.0016 |
| 3.0 to 3.5 | 0.0781 | 0.0876 ± 0.0026 |
| 3.5 to 4.0 | 0.2047 | 0.1864 ± 0.0007 |
| 4.0 to 4.5 | 0.3449 | 0.3422 ± 0.0002 |
| 4.5 to 5.0 | 0.2483 | 0.2782 ± 0.0025 |
| 5.0 to 5.5 | 0.2324 | 0.2979 ± 0.0026 |
| 5.5 to 6.0 | 0.3549 | 0.4161 ± 0.0048 |
| 6.0 to 6.5 | 0.7851 | 0.8010 ± 0.0037 |
| 6.5 to 7.0 | 1.0898 | 1.1080 ± 0.0224 |

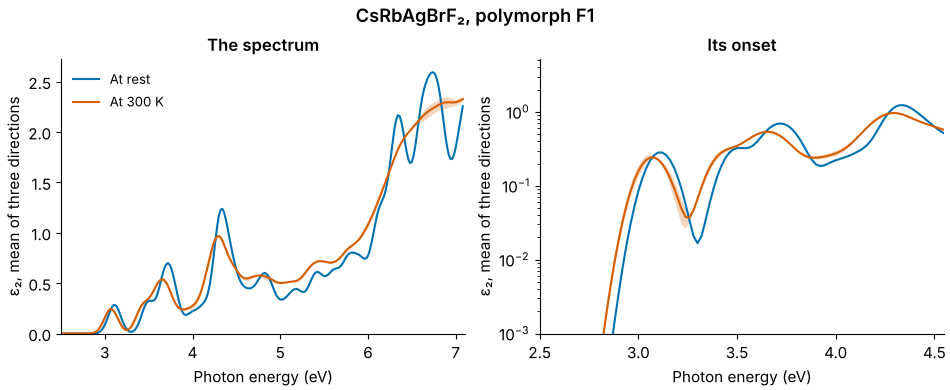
The imaginary part of the permittivity in a supercell of 48 atoms, at rest and displaced as at 300 K, on a linear and a logarithmic scale. The shading spans the two pairs of arrangements. Both curves have the same Gaussian smearing of 0.1 eV.

### Limits

The mesh's least gap at rest is 3.11 eV, against 2.93 eV at the wave vectors where the gap's shift is followed. A mesh this coarse can leave false peaks in either curve, and no finer one was tried.

The smallest areas can follow the smearing's tail and each arrangement's outermost levels, whose least gaps on the mesh are 3.05, 3.12, 3.05 and 3.07 eV. Those depend on the supercell's size, so these shifts aren't the gap's.

Electrons and holes don't interact, the gap is that of r²SCAN+rVV10, and spin–orbit coupling, thermal expansion and polar waves longer than the supercell are left out.

The bars are half the difference between two pairs of arrangements, and at least one in the last digit. They cover sampling alone, and two pairs can agree by chance.

The displacements are those of PET-MAD's harmonic phonons, and DFT's restoring work on them is 1.08 times the harmonic one.

### Wall time and hardware

VASP, r²SCAN+rVV10, self-consistent density and optical spectrum of a supercell of 48 atoms: a median of 11 min of wall time each (7 to 18 over 5 runs, to the nearest minute), on 60 virtual x86-64 CPUs of shared hosts, with one rank on each or on every other one
